# Growing a film: the amorphous limit and substrates: CeTm3Ga2, polymorph F1

CeTm3Ga2 is treated as an alloy, with no charges.

Five copies of S1, of 96 atoms each, were melted in the learned potential at 2500 K, which is superheated and no melting point, and held there for 8 ps. Each liquid was relaxed as it stood, and also cooled from 1875 to 500 K at 43 K/ps and then relaxed.

To melt it, the crystal was expanded and heated in steps. The slowest element's mean square displacement in each step, as the median of the five, and then in each held liquid over its second half:
```
1200 K  0.44 Å²
1600 K  1.04 Å²
2000 K  3.81 Å²
2500 K  7.77 Å²
in the liquids: 15.0 10.1 13.8 14.6 8.4 Å²
```

Energies in meV/atom at 0 K. Strongest Bragg peak (S1 has 1.00; above 0.5 not counted as a glass).
```
melt  quench   E - E(S1)  V/V(S1)  Bragg peak
   1  at once     +138.1     1.04        0.22
   2  at once     +115.7     1.04        0.20
   3  at once     +138.3     1.05        0.23
   4  at once     +129.5     1.04        0.18
   5  at once     +118.7     1.04        0.24
   1  cooled      +110.6     1.05        0.29
   2  cooled      +120.6     1.04        0.25
   3  cooled      +113.6     1.04        0.24
   4  cooled      +115.1     1.05        0.29
   5  cooled      +128.7     1.05        0.20
at once: 5 glasses, lowest +115.7, mean +128.1, standard deviation 10.6
cooled: 5 glasses, lowest +110.6, mean +117.7, standard deviation 7.1
```

The samples are small and were cooled in picoseconds, so a real amorphous film would lie lower, and the limit is an upper bound. The standard deviation is between melts, and leaves out the error of the potential. Only lattices were compared, with nothing calculated of the interface or of reactions at it. Matches in large cells often arise by chance.

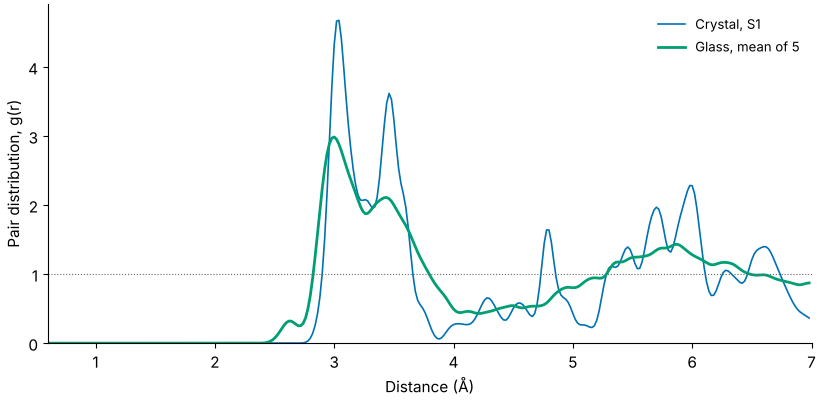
The pair distribution of all atoms in S1 and in the cooled glasses, broadened by 0.05 Å.

Each close polymorph's matches follow. Planes are indexed in the conventional cell on the first line, and a positive strain stretches the film.

```
F1: P2_1/m, a b c 9.453 4.738 13.110, angles 90.0 92.8 90.0, from DFT, at this ordering's positions with shared sites taken as one
substrate  face        film plane  cells, film:substrate  area (Å²)  film's strains (%)
KBr        (0 0 1)     (0 0 1)                       1:2       42.7  -2.20 -2.45
CdTe       (0 0 1)     (0 0 1)                       1:2       42.6  -2.41 -2.65
Al2O3      (1 0 -1 0)  (1 0 0)                       1:1       61.6  +0.24 -1.13
MgO        (0 0 1)     (0 0 1)                      2:10       87.6  -0.97 -1.21
Pt         (1 1 1)     (1 0 1)                      1:12       80.2  +1.55 +0.80
InP        (0 0 1)     (0 0 1)                       2:5       86.6  -1.54 -1.78
substrates that match: 6 of 29
```

```
S304: P1, a b c 9.098 11.742 11.751, angles 106.9 90.3 90.2, from DFT
substrate  face        film plane  cells, film:substrate  area (Å²)  film's strains (%)
MgO        (0 0 1)     (0 0 1)                      1:12      105.2  +0.86 -2.40
substrates that match: 1 of 29
```

Those substrates' conventional cells, in Å, as relaxed in r²SCAN+rVV10:
```
KBr      Fm-3m     6.537 6.537 6.537
CdTe     F-43m     6.523 6.523 6.523
Al2O3    R-3c      4.750 4.750 12.962
MgO      Fm-3m     4.187 4.187 4.187
Pt       Fm-3m     3.929 3.929 3.929
InP      F-43m     5.887 5.887 5.887
```
